# The orderings of K5Mn5Se3Br9 on framework F2

The nominal charges in K5Mn5Se3Br9 are K +1, Mn +2, Se -2 and Br -1. This lists ways in which its elements can be arranged on one framework, each relaxed, atoms and cell together. These energies come from a learned interatomic potential, not from DFT, and are for static structures at zero pressure.

Framework F2 was taken from state S2. In its cell of 44 atoms, Se and Br share sites, which gives 134596 arrangements. With the shared sites taken as alike it has space group Cm, and 2 symmetry operations map the cell on itself. 685 distinct ones were relaxed. A lattice cluster expansion proposed most of them, by importance sampling, but every energy is the potential's own. In 188 the atoms left the framework as they relaxed.

The mean cell, in Å and degrees: a 8.308, b 11.344, c 15.859, α 75.4, β 105.1, γ 100.6
Its other atoms, in fractional coordinates:
K 0.801 0.706 0.342
K 0.239 0.003 0.071
K 0.979 0.982 0.564
K 0.658 0.271 0.777
K 0.418 0.301 0.275
K 0.297 0.702 0.341
K 0.741 0.002 0.072
K 0.480 0.983 0.564
K 0.160 0.272 0.778
K 0.917 0.300 0.276
Mn 0.031 0.674 0.838
Mn 0.791 0.302 0.522
Mn 0.659 0.612 0.611
Mn 0.406 0.654 0.080
Mn 0.553 0.334 0.024
Mn 0.529 0.674 0.839
Mn 0.287 0.301 0.525
Mn 0.161 0.620 0.611
Mn 0.899 0.650 0.081
Mn 0.054 0.334 0.028
The shared sites:
1 0.559 0.443 0.493
2 0.494 0.801 0.184
3 0.824 0.150 0.667
4 0.579 0.173 0.164
5 0.264 0.790 0.745
6 0.669 0.509 0.168
7 0.928 0.518 0.703
8 0.959 0.181 0.927
9 0.646 0.789 0.490
10 0.122 0.766 0.966
11 0.703 0.161 0.419
12 0.804 0.474 0.958
13 0.059 0.445 0.490
14 0.996 0.800 0.183
15 0.322 0.147 0.667
16 0.081 0.170 0.166
17 0.765 0.785 0.750
18 0.166 0.509 0.163
19 0.432 0.518 0.704
20 0.460 0.177 0.927
21 0.145 0.793 0.487
22 0.622 0.765 0.968
23 0.204 0.162 0.419
24 0.300 0.475 0.952

Each line gives the elements on the shared sites in that order, the space group before relaxing if it isn't P1, the number of arrangements that symmetry makes the same as this one, the relaxed volume in Å³/atom, and the energy in meV per atom above the lowest state of K5Mn5Se3Br9 that the search found. These are the 100 lowest of the 685, in no order.

Se Br Br Br Se Br Se Br Br Se Br Br Se Br Br Br Br Br Se Br Br Br Br Br, ×2, 30.66, +27.0
Se Br Br Br Br Br Se Br Br Br Br Se Se Br Br Br Br Br Se Br Br Se Br Br, ×2, 30.56, +9.5
Se Br Br Br Br Br Se Br Br Br Br Se Se Br Br Br Se Br Br Br Br Se Br Br, ×2, 30.71, +20.6
Se Br Br Br Br Br Se Br Br Br Br Se Se Br Br Br Br Br Br Br Se Br Br Se, ×2, 30.13, +30.6
Se Br Br Br Br Br Se Br Br Se Br Se Se Br Br Br Br Br Br Br Br Br Br Se, ×2, 29.84, +13.2
Se Br Br Br Se Se Br Br Br Br Br Se Br Br Br Br Se Br Se Br Br Br Br Br, ×2, 30.74, +29.5
Se Br Br Br Br Br Se Br Br Br Br Br Se Br Br Br Se Se Br Br Br Br Br Se, ×2, 30.17, +24.1
Se Br Br Br Br Br Se Br Br Br Br Br Se Br Br Br Br Se Se Br Br Br Br Se, ×2, 30.11, +12.0
Br Br Br Br Br Se Se Br Br Br Br Br Br Br Br Br Se Se Se Br Br Br Br Se, ×2, 31.17, +26.2, left the framework
Se Br Br Br Br Se Se Br Br Br Br Br Se Br Br Br Br Se Br Br Br Br Br Se, ×2, 29.98, +23.0
Se Br Br Br Br Br Se Br Br Se Br Br Se Br Br Br Se Br Br Br Br Br Br Se, ×2, 30.75, +21.8
Se Br Br Br Br Br Se Br Br Br Br Se Se Br Br Br Br Se Br Br Br Br Br Se, ×2, 29.83, +9.5
Se Br Br Br Se Br Se Br Br Br Br Br Se Br Br Br Br Se Se Br Br Br Br Br, ×2, 30.54, +24.0
Se Br Br Br Br Br Br Br Br Br Br Se Se Br Br Br Br Br Se Br Se Br Br Se, ×2, 30.12, +30.6
Se Br Br Br Se Br Br Br Br Br Br Br Se Br Br Br Br Br Se Br Br Se Br Se, ×2, 30.74, +22.1
Br Br Br Br Br Se Se Br Br Br Br Se Se Br Br Br Se Br Br Br Br Br Br Se, ×2, 29.98, +21.7
Se Br Br Br Br Se Se Br Br Br Br Br Br Br Br Br Se Br Se Br Br Br Br Se, ×2, 30.59, +25.4
Se Br Br Br Br Se Br Br Br Se Br Br Se Br Br Br Br Br Se Br Br Br Br Se, ×2, 30.15, +26.7
Se Br Br Br Br Br Br Br Br Br Br Br Se Br Br Br Se Se Se Br Br Br Br Se, ×2, 30.66, +23.8
Br Br Br Br Se Se Se Br Br Br Br Se Se Br Br Br Br Br Se Br Br Br Br Br, ×2, 30.59, +25.6
Br Br Br Br Br Se Se Br Br Br Br Br Se Br Br Br Se Br Se Br Br Br Br Se, ×2, 30.66, +18.0
Se Br Br Br Se Br Br Br Br Br Br Se Se Br Br Br Br Br Br Br Br Se Br Se, ×2, 29.95, +24.6
Se Br Br Br Br Se Br Br Br Br Br Br Se Br Br Br Br Se Se Br Br Br Br Se, ×2, 29.99, +23.2
Br Br Br Br Br Br Se Br Br Br Br Se Se Br Br Br Se Br Se Br Br Br Br Se, ×2, 30.12, +10.6
Br Br Br Br Br Br Se Br Br Se Br Se Se Br Br Br Br Br Se Br Br Se Br Br, ×2, 30.85, +25.4
Se Br Br Br Br Br Br Br Br Br Br Se Se Br Br Br Se Se Br Br Br Br Br Se, ×2, 29.88, +24.0
Se Br Br Br Br Br Br Br Br Br Br Se Se Br Br Br Br Se Se Br Br Br Br Se, ×2, 29.80, +10.6
Se Br Br Br Br Se Se Br Br Br Br Br Br Br Br Br Br Se Se Br Br Br Br Se, ×2, 29.92, +25.3
Se Br Br Br Br Br Br Br Br Se Br Br Se Br Br Br Se Br Se Br Br Se Br Br, ×2, 30.91, +28.6
Se Br Br Br Se Br Br Br Br Br Br Se Se Br Br Br Se Br Se Br Br Br Br Br, ×2, 30.61, +27.7
Br Br Br Br Br Se Se Br Br Se Br Br Se Br Br Br Br Br Se Br Br Br Br Se, ×2, 30.45, +26.7
Se Br Br Br Br Br Se Br Br Br Br Se Br Br Br Br Br Se Se Br Br Br Br Se, ×2, 29.85, +11.2
Br Br Br Br Se Br Se Br Br Br Br Br Se Br Br Br Br Br Se Br Br Se Br Se, ×2, 30.66, +23.8
Br Br Br Br Br Br Se Br Br Se Br Se Se Br Br Br Br Br Se Br Br Br Br Se, ×2, 30.02, +13.3
Br Br Br Br Br Se Se Br Br Br Br Se Se Br Br Br Br Se Br Br Br Br Br Se, ×2, 29.95, +28.1
Se Br Br Br Br Br Se Br Br Br Br Se Br Br Br Br Se Se Br Br Br Br Br Se, ×2, 29.98, +24.3
Se Br Br Br Br Br Se Br Br Se Br Se Br Br Br Br Se Br Br Br Br Br Br Se, ×2, 30.15, +27.7
Br Br Br Br Br Br Se Br Br Br Br Se Se Br Br Br Br Se Se Br Br Br Br Se, ×2, 29.85, +11.1
Br Br Br Br Br Se Se Br Br Br Br Se Se Br Br Br Br Br Se Br Br Se Br Br, ×2, 30.21, +26.5
Br Br Br Br Br Br Se Br Br Br Br Se Se Br Br Br Se Se Br Br Br Br Br Se, ×2, 30.02, +20.4
Se Br Br Br Br Br Br Br Br Br Br Se Se Br Br Br Se Br Se Br Br Br Br Se, ×2, 30.01, +13.9
Se Br Br Br Br Br Br Br Br Se Br Br Se Br Br Br Br Se Se Br Br Br Br Se, ×2, 30.06, +25.3
Br Br Br Br Br Br Se Br Se Br Br Se Se Br Br Br Br Br Se Br Br Br Br Se, ×2, 30.20, +30.3
Br Br Br Br Se Br Se Br Br Se Br Se Se Br Br Br Br Br Se Br Br Br Br Br, ×2, 30.73, +23.5
Se Br Br Br Br Br Se Br Br Br Br Br Se Br Br Br Se Br Se Br Br Br Br Se, ×2, 30.55, +17.0
Br Br Br Br Br Se Br Br Br Br Br Se Se Br Br Br Br Se Se Br Br Br Br Se, ×2, 29.92, +27.9
Se Br Br Br Br Br Br Br Br Br Br Se Br Br Br Br Se Se Se Br Br Br Br Se, ×2, 29.90, +25.4
Se Br Br Br Br Br Se Br Br Se Br Se Se Br Br Br Br Br Br Br Br Se Br Br, ×2, 30.52, +26.2
Br Br Br Br Br Br Br Br Br Br Br Se Se Br Br Br Se Se Se Br Br Br Br Se, ×2, 29.97, +21.4
Se Br Br Br Br Br Se Br Br Br Br Se Se Br Br Br Se Br Br Br Br Br Br Se, ×2, 29.98, +13.8
Br Br Br Br Br Se Se Br Br Br Br Se Br Br Br Br Se Br Se Br Br Br Br Se, ×2, 29.79, +22.6
Se Br Br Br Br Br Se Br Br Br Br Se Se Br Br Br Br Br Se Br Br Br Br Se, Cm, ×1, 29.86, +0.6
Se Br Br Br Br Br Se Br Br Br Br Br Se Br Br Br Br Se Se Br Br Se Br Br, ×2, 30.50, +20.3
Se Br Br Br Br Br Se Br Br Se Br Br Se Br Br Br Br Se Br Br Br Br Br Se, ×2, 30.14, +24.9
Se Br Br Br Br Se Se Br Br Br Br Br Se Br Br Br Br Br Se Br Br Br Br Se, ×2, 30.12, +11.9
Se Br Br Br Br Br Se Br Br Br Br Br Se Br Br Br Se Se Br Br Br Se Br Br, ×2, 30.60, +30.7
Br Br Br Br Se Br Se Br Br Br Br Br Se Br Br Br Se Br Se Br Br Br Br Se, ×2, 30.91, +23.6
Se Br Br Br Se Se Se Br Br Br Br Br Br Br Br Br Br Br Se Br Br Br Br Se, ×2, 30.63, +17.3
Se Br Br Br Br Se Br Br Br Br Br Se Se Br Br Br Br Br Br Br Br Se Br Se, ×2, 29.81, +30.0
Se Br Br Br Se Br Br Br Br Se Br Se Se Br Br Br Br Br Br Br Br Br Br Se, ×2, 29.93, +24.8
Br Br Br Br Br Br Se Br Br Br Br Br Se Br Br Br Br Se Se Br Br Se Br Se, ×2, 30.29, +27.9
Br Br Br Br Se Br Se Br Br Br Br Se Se Br Br Br Br Br Se Br Br Br Br Se, ×2, 30.04, +15.9
Se Br Br Br Br Se Br Br Br Br Br Br Se Br Br Br Br Br Se Br Br Se Br Se, ×2, 30.09, +25.0
Se Br Br Br Se Br Br Br Br Br Br Se Se Br Br Br Br Se Br Br Br Br Br Se, ×2, 29.81, +24.0
Se Br Br Br Se Br Br Br Br Se Br Br Se Br Br Br Se Br Br Br Br Br Br Se, ×2, 30.79, +28.6
Br Br Br Br Se Se Se Br Br Br Br Br Se Br Br Br Se Br Br Br Br Br Br Se, ×2, 30.74, +29.7
Se Br Br Br Br Br Se Br Br Br Br Se Se Br Br Br Se Se Br Br Br Br Br Br, ×2, 30.22, +22.3
Se Br Br Br Se Se Se Br Br Br Br Br Se Br Br Br Br Br Br Br Br Se Br Br, ×2, 30.76, +28.0
Se Br Br Br Se Br Br Br Br Br Br Se Br Br Br Br Se Br Se Br Br Br Br Se, ×2, 30.27, +22.8
Se Br Br Br Br Br Se Br Br Br Br Br Se Br Br Br Br Br Se Br Br Se Br Se, ×2, 30.56, +9.5
Br Br Br Br Se Br Se Br Br Br Br Se Br Br Br Br Se Se Br Br Br Br Br Se, ×2, 30.69, +25.7
Se Br Br Br Se Br Se Br Br Br Br Se Se Br Br Br Br Br Br Br Br Se Br Br, ×2, 30.75, +20.3
Se Br Br Br Br Se Se Br Br Br Br Br Se Br Br Br Br Se Se Br Br Br Br Br, Cm, ×1, 30.57, +17.2
Br Br Br Br Se Br Br Br Br Br Br Se Se Br Br Br Se Br Se Br Br Br Br Se, ×2, 30.15, +22.3
Se Br Br Br Br Br Se Br Br Br Br Br Se Br Br Br Se Se Se Br Br Br Br Br, ×2, 30.54, +24.0
Se Br Br Br Br Se Se Br Br Br Br Br Se Br Br Br Br Br Br Br Br Se Br Se, ×2, 30.03, +24.9
Br Br Br Br Se Br Se Br Br Br Br Br Br Br Br Br Se Se Se Br Br Br Br Se, ×2, 30.54, +29.0
Se Br Br Br Se Br Se Br Br Se Br Br Se Br Br Br Br Br Br Br Br Br Br Se, ×2, 30.74, +22.1
Se Br Br Br Br Br Se Br Br Br Br Se Se Br Br Br Br Br Br Br Br Se Br Se, ×2, 29.86, +12.0
Se Br Br Br Br Br Se Br Br Se Br Br Se Br Br Br Br Se Se Br Br Br Br Br, ×2, 30.59, +17.4
Br Br Br Br Se Br Se Br Br Br Br Se Br Br Br Br Se Br Se Br Br Br Br Se, Cm, ×1, 29.98, +21.0
Br Br Br Br Se Br Br Br Br Se Br Se Se Br Br Br Br Br Se Br Br Br Br Se, ×2, 29.98, +25.8
Br Br Br Br Se Br Br Br Br Br Br Br Se Br Br Br Se Se Se Br Br Br Br Se, ×2, 30.70, +29.7
Se Br Br Br Br Br Se Br Br Br Br Se Se Br Br Br Se Br Se Br Br Br Br Br, ×2, 30.54, +17.1
Se Br Br Br Se Br Br Br Br Br Br Br Br Br Br Br Se Se Se Br Br Br Br Se, ×2, 30.78, +29.2
Se Br Br Br Br Br Se Br Br Se Br Br Se Br Br Br Br Br Br Br Br Se Br Se, ×2, 30.28, +26.7
Se Br Br Br Br Br Br Br Br Br Br Br Se Br Br Br Br Se Se Br Br Se Br Se, ×2, 30.15, +29.2
Se Br Br Br Br Se Se Br Br Br Br Br Br Br Br Br Br Br Se Br Br Se Br Se, ×2, 30.17, +26.4
Se Br Br Br Br Se Se Br Br Br Br Se Br Br Br Br Br Se Se Br Br Br Br Br, ×2, 30.08, +22.8
Br Br Br Br Br Se Se Br Br Se Br Se Se Br Br Br Br Br Se Br Br Br Br Br, ×2, 30.21, +30.7
Se Br Br Br Se Br Br Br Br Br Br Br Se Br Br Br Se Br Se Br Br Br Br Se, ×2, 30.62, +27.7
Se Br Br Br Se Br Se Br Br Se Br Br Br Br Br Br Br Br Se Br Br Br Br Se, ×2, 30.78, +16.0
Se Br Br Br Se Br Se Br Br Br Br Br Br Br Br Br Br Se Se Br Br Br Br Se, ×2, 30.63, +17.5
Br Br Br Br Br Br Se Br Br Br Br Se Se Br Br Br Se Br Br Br Br Se Br Se, ×2, 30.42, +22.4
Br Br Br Br Br Br Se Br Br Br Br Se Se Br Br Br Br Br Se Br Br Se Br Se, ×2, 30.01, +13.3
Se Br Br Br Se Se Se Br Br Br Br Br Br Br Br Br Br Br Se Br Br Se Br Br, ×2, 30.77, +25.0
Se Br Br Br Se Br Se Br Br Br Br Br Br Br Br Br Se Se Br Br Br Br Br Se, ×2, 30.69, +28.5
Se Br Br Br Se Br Br Br Br Br Br Se Se Br Br Br Se Br Br Br Br Br Br Se, Cm, ×1, 30.10, +24.5
Br Br Br Br Se Br Se Br Br Br Br Se Se Br Br Br Br Se Br Br Br Br Br Se, ×2, 30.02, +24.5
Br Br Br Br Br Se Se Br Br Br Br Br Se Br Br Br Br Br Se Br Br Se Br Se, ×2, 30.23, +24.7

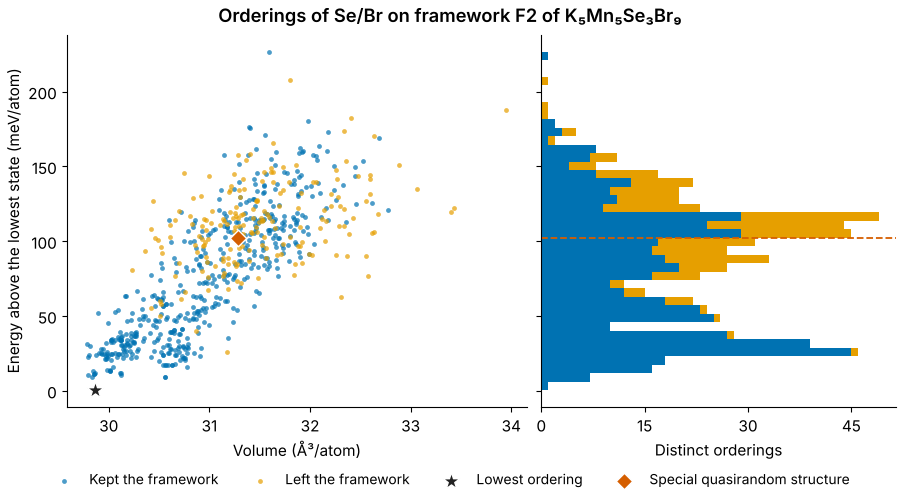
A sample of 685 orderings of Se/Br in the 44-atom cell of framework F2, weighted towards low energies, lies from +0.6 to +226.8 meV/atom once relaxed. The special quasirandom structure lies at +102.0. In 188 the atoms left the framework.
